# Powder patterns and thermal motion: GdMnSbO5, polymorph S2

DFT here is VASP in r²SCAN+rVV10.

The nominal charges in GdMnSbO5 are Gd +3, Mn +2, Sb +5 and O -2.

The phonons here are calculated in the learned interatomic potential that was used for the structure search.

A powder pattern is how a laboratory would recognise the phase. The lines' places follow from the cell by Bragg's law, λ = 2d sin θ, and their strengths from the structure factor F = Σ f·exp(−2π² g·U·g)·exp(2πi g·r), summed over the atoms. Here g is the reciprocal vector of length 1/d, r an atom's place, U its tensor of mean square displacements, and f its scattering strength. For X-rays f starts at the atomic number and falls with sin θ/λ, and for neutrons it's a fixed length, which doesn't grow with the atomic number. Both come from standard tables for neutral, natural atoms. The wavelength is set to λ = 1.5406 Å (copper Kα₁) throughout.

Polymorph S2's values are those of ordering S2 (Pna2_1, 32 atoms) alone. It stands for 100% of the weight at 300 K, which is its own and that of any other orderings that weren't calculated and are assigned to it. It is periodic, so disorder among the sites isn't included.

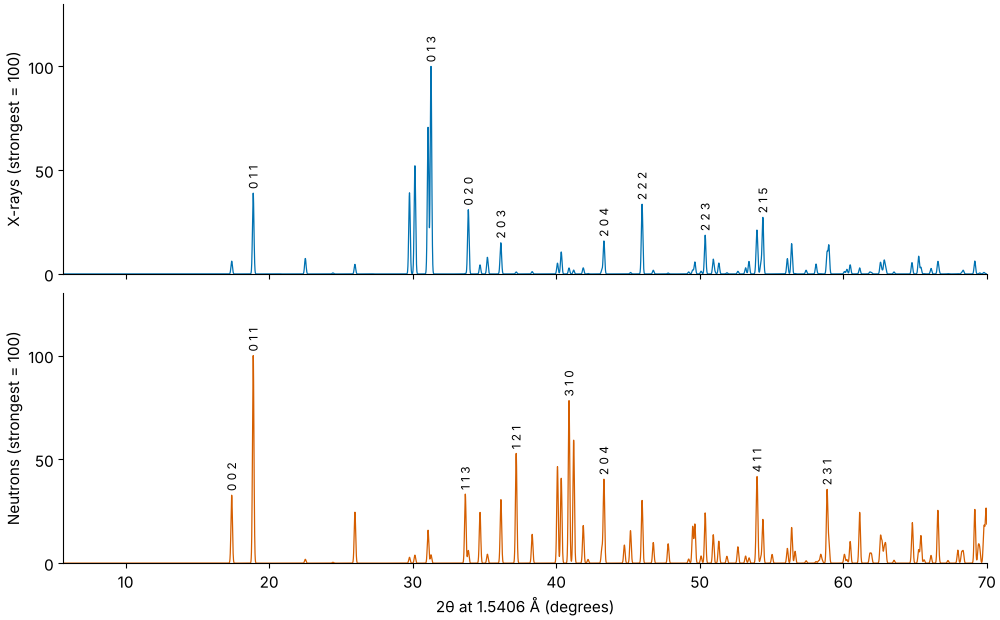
The calculated powder pattern of S2, for X-rays (top) and neutrons (bottom). Lines are given a full width of 0.12°, and some strong peaks are labelled, in the conventional cell of S2, by the reflection that adds the most at their top.

## Polymorph S2

DFT's static cell, in Pna2_1, has a = 7.253, b = 5.268 and c = 10.158 Å, with α = 90.0°, β = 90.0° and γ = 90.0°. The thermal strain comes from the learned potential's phonons in twelve strained cells. To first order it is the elastic compliance times Σ E·γ/V, where E is a mode's energy with its zero-point part, γ its Grüneisen tensor and V the volume. At 300 K that gives 0.35%, 0.36% and 0.30% along a, b and c. The cell then has a = 7.278, b = 5.288 and c = 10.188 Å, with α = 90.0°, β = 90.0° and γ = 90.0°, which is 1.0% larger in volume. The fractional coordinates are left as DFT's.

### Thermal motion

An atom of mass m has U = Σ E·e·e*/(m·ω²), averaged over the mesh's wave vectors and summed over the branches, where E is a mode's energy with its zero-point part and e the atom's part of its eigenvector. These come from the learned potential's harmonic phonons, on a mesh of 12×8×6. A finite mesh misses a little of the longest waves' motion. At 300 K the distinct sites have the following, in Å², with B = 8π²U for the mean.

| Element and Wyckoff letter | x | y | z | Least U | Middle | Greatest | Mean U | B |
| --- | --- | --- | --- | --- | --- | --- | --- | --- |
| O a | 0.5106 | 0.0778 | 0.5664 | 0.0036 | 0.0055 | 0.0068 | 0.0053 | 0.42 |
| O a | 0.6800 | 0.5741 | 0.5015 | 0.0034 | 0.0049 | 0.0094 | 0.0059 | 0.46 |
| O a | 0.6104 | 0.4110 | 0.1731 | 0.0040 | 0.0059 | 0.0147 | 0.0082 | 0.65 |
| O a | 0.0127 | 0.3848 | 0.8224 | 0.0038 | 0.0045 | 0.0084 | 0.0056 | 0.44 |
| O a | 0.3359 | 0.4592 | 0.3918 | 0.0039 | 0.0050 | 0.0082 | 0.0057 | 0.45 |
| Mn a | 0.0819 | 0.2526 | 0.3657 | 0.0040 | 0.0059 | 0.0064 | 0.0054 | 0.43 |
| Sb a | 0.9311 | 0.7533 | 0.4992 | 0.0027 | 0.0027 | 0.0031 | 0.0028 | 0.22 |
| Gd a | 0.2308 | 0.2076 | 0.6865 | 0.0035 | 0.0044 | 0.0059 | 0.0046 | 0.36 |

| T (K) | Mean U of O | Mean U of Mn | Mean U of Sb | Mean U of Gd |
| --- | --- | --- | --- | --- |
| 0 | 0.0030 | 0.0018 | 0.0008 | 0.0010 |
| 100 | 0.0035 | 0.0024 | 0.0012 | 0.0017 |
| 200 | 0.0046 | 0.0038 | 0.0020 | 0.0031 |
| 300 | 0.0061 | 0.0054 | 0.0028 | 0.0046 |
| 400 | 0.0077 | 0.0071 | 0.0037 | 0.0061 |
| 600 | 0.0111 | 0.0105 | 0.0055 | 0.0090 |
| 900 | 0.0163 | 0.0156 | 0.0082 | 0.0135 |

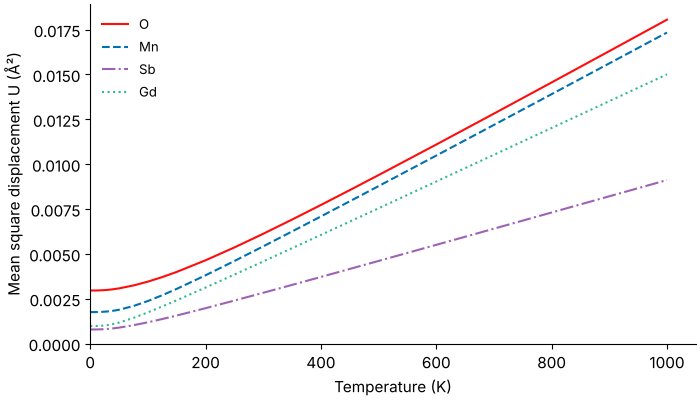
The harmonic mean square displacement along one direction in S2, averaged over directions and over each element's atoms. What remains at 0 K is zero-point motion.

### The strongest X-ray line, worked through

For 0 1 3, d = 2.8574 Å, so 2θ = 31.28° and sin θ/λ = 0.1750 per Å. Each element's sum is over its atoms in the calculated cell of 32, and holds their phases and thermal factors.

| Element | f (electrons) | Sum, real part | Imaginary part |
| --- | --- | --- | --- |
| O | 6.05 | −0.533 | 3.033 |
| Mn | 19.87 | 2.260 | −3.236 |
| Sb | 42.48 | −0.057 | −3.971 |
| Gd | 54.27 | 1.390 | −3.555 |

Adding f times each sum gives |F| = 423.4 electrons. The line's strength is |F|² times the number of equivalent reflections, 4, times the Lorentz and polarisation factor (1 + cos²2θ)/(sin²θ·cos θ) = 24.7. Neutrons have the same form without the factor 1 + cos²2θ.

### Lines

From 2θ = 3.1° to 70°, 89 distinct reflections reach 1% of the strongest for X-rays or for neutrons. Reflections that overlap are listed apart.

| h k l | d (Å) | 2θ (°) | Equivalents | X-ray F (electrons) | X-ray strength (strongest = 100) | Neutron F (fm) | Neutron strength (strongest = 100) |
| --- | --- | --- | --- | --- | --- | --- | --- |
| 0 0 2 | 5.0940 | 17.40 | 2 | 80.4 | 6.2 | 36.3 | 32.7 |
| 0 1 1 | 4.6932 | 18.89 | 4 | 155.5 | 38.9 | 48.6 | 100.0 |
| 1 1 1 | 3.9442 | 22.52 | 8 | 57.8 | 7.5 | 5.5 | 1.8 |
| 2 0 1 | 3.4269 | 25.98 | 4 | 74.8 | 4.6 | 32.8 | 24.5 |
| 2 1 0 | 2.9977 | 29.78 | 4 | 251.1 | 39.1 | 12.7 | 2.8 |
| 2 0 2 | 2.9610 | 30.16 | 4 | 294.0 | 52.2 | 15.0 | 3.9 |
| 2 1 1 | 2.8758 | 31.07 | 8 | 249.8 | 70.6 | 22.1 | 15.9 |
| 0 1 3 | 2.8574 | 31.28 | 4 | 423.4 | 100.0 | 15.8 | 4.0 |
| 1 1 3 | 2.6598 | 33.67 | 8 | 14.9 | 0.2 | 34.4 | 33.2 |
| 0 2 0 | 2.6438 | 33.88 | 2 | 363.3 | 31.0 | 29.7 | 6.1 |
| 2 1 2 | 2.5835 | 34.69 | 8 | 69.9 | 4.4 | 30.4 | 24.4 |
| 0 0 4 | 2.5470 | 35.21 | 2 | 192.9 | 8.0 | 25.8 | 4.3 |
| 1 2 0 | 2.4850 | 36.12 | 4 | 90.3 | 3.3 | 2.7 | 0.1 |
| 2 0 3 | 2.4828 | 36.15 | 4 | 173.3 | 12.2 | 49.8 | 30.5 |
| 1 2 1 | 2.4142 | 37.21 | 8 | 35.3 | 1.0 | 47.6 | 52.9 |
| 0 2 2 | 2.3466 | 38.33 | 4 | 55.9 | 1.1 | 35.4 | 13.9 |
| 2 1 3 | 2.2474 | 40.09 | 8 | 89.6 | 5.2 | 47.8 | 46.5 |
| 1 2 2 | 2.2334 | 40.35 | 8 | 128.8 | 10.6 | 45.0 | 40.9 |
| 3 1 0 | 2.2050 | 40.89 | 4 | 96.1 | 2.9 | 89.2 | 78.3 |
| 1 1 4 | 2.1885 | 41.22 | 8 | 55.1 | 1.9 | 55.3 | 59.3 |
| 3 1 1 | 2.1551 | 41.89 | 8 | 70.7 | 2.9 | 31.0 | 18.1 |
| 2 2 0 | 2.1389 | 42.22 | 4 | 28.4 | 0.2 | 13.9 | 1.8 |
| 2 2 1 | 2.0933 | 43.18 | 8 | 56.9 | 1.8 | 19.7 | 6.9 |
| 2 0 4 | 2.0866 | 43.33 | 4 | 241.4 | 15.9 | 67.4 | 40.3 |
| 3 1 2 | 2.0235 | 44.75 | 8 | 5.7 | 0.0 | 22.8 | 8.7 |
| 1 2 3 | 2.0054 | 45.18 | 8 | 38.2 | 0.7 | 30.8 | 15.7 |
| 2 2 2 | 1.9721 | 45.98 | 8 | 265.6 | 33.6 | 43.4 | 30.2 |
| 2 1 4 | 1.9410 | 46.76 | 8 | 62.2 | 1.8 | 25.2 | 9.9 |
| 0 1 5 | 1.9013 | 47.80 | 4 | 44.5 | 0.4 | 35.3 | 9.3 |
| 3 1 3 | 1.8493 | 49.23 | 8 | 48.7 | 1.0 | 11.8 | 2.0 |
| 1 1 5 | 1.8396 | 49.51 | 8 | 68.2 | 1.9 | 35.3 | 17.6 |
| 0 2 4 | 1.8343 | 49.66 | 4 | 169.8 | 5.8 | 51.6 | 18.7 |
| 4 0 0 | 1.8195 | 50.09 | 2 | 115.6 | 1.3 | 31.6 | 3.5 |
| 2 2 3 | 1.8098 | 50.38 | 8 | 219.5 | 18.6 | 42.0 | 24.2 |
| 4 0 1 | 1.7911 | 50.94 | 4 | 193.1 | 7.0 | 45.1 | 13.7 |
| 3 2 0 | 1.7875 | 51.05 | 4 | 74.2 | 1.0 | 1.5 | 0.0 |
| 1 2 4 | 1.7787 | 51.33 | 8 | 101.6 | 3.8 | 27.0 | 9.7 |
| 2 0 5 | 1.7778 | 51.35 | 4 | 91.5 | 1.6 | 11.9 | 0.9 |
| 3 2 1 | 1.7606 | 51.89 | 8 | 40.2 | 0.6 | 15.9 | 3.3 |
| 0 3 1 | 1.7368 | 52.66 | 4 | 85.3 | 1.3 | 35.2 | 7.9 |
| 4 1 0 | 1.7205 | 53.20 | 4 | 131.6 | 3.0 | 23.3 | 3.4 |
| 4 0 2 | 1.7134 | 53.43 | 4 | 188.5 | 6.0 | 14.4 | 1.3 |
| 1 3 0 | 1.7130 | 53.44 | 4 | 7.7 | 0.0 | 14.5 | 1.3 |
| 0 0 6 | 1.6980 | 53.96 | 2 | 373.4 | 11.5 | 75.8 | 17.6 |
| 4 1 1 | 1.6964 | 54.01 | 8 | 195.5 | 12.6 | 49.2 | 29.6 |
| 1 3 1 | 1.6893 | 54.26 | 8 | 120.8 | 4.8 | 14.6 | 2.6 |
| 3 2 2 | 1.6867 | 54.35 | 8 | 77.7 | 2.0 | 8.4 | 0.9 |
| 2 1 5 | 1.6851 | 54.40 | 8 | 282.8 | 26.0 | 41.2 | 20.5 |
| 3 1 4 | 1.6671 | 55.04 | 8 | 9.1 | 0.0 | 18.8 | 4.2 |
| 2 2 4 | 1.6379 | 56.11 | 8 | 156.0 | 7.4 | 24.8 | 7.1 |
| 4 1 2 | 1.6300 | 56.40 | 8 | 220.7 | 14.6 | 38.8 | 17.2 |
| 1 3 2 | 1.6237 | 56.64 | 8 | 28.2 | 0.2 | 22.4 | 5.7 |
| 4 0 3 | 1.6038 | 57.41 | 4 | 111.3 | 1.8 | 14.4 | 1.1 |
| 2 3 0 | 1.5863 | 58.10 | 4 | 184.4 | 4.8 | 11.8 | 0.8 |
| 3 2 3 | 1.5818 | 58.29 | 8 | 21.4 | 0.1 | 10.4 | 1.2 |
| 1 1 6 | 1.5782 | 58.43 | 8 | 19.3 | 0.1 | 19.5 | 4.1 |
| 1 2 5 | 1.5756 | 58.53 | 8 | 7.7 | 0.0 | 10.8 | 1.3 |
| 2 3 1 | 1.5674 | 58.87 | 8 | 192.8 | 10.1 | 57.2 | 34.9 |
| 0 3 3 | 1.5644 | 59.00 | 4 | 315.9 | 13.5 | 44.2 | 10.4 |
| 2 0 6 | 1.5387 | 60.08 | 4 | 94.2 | 1.2 | 28.7 | 4.3 |
| 4 1 3 | 1.5347 | 60.25 | 8 | 92.7 | 2.2 | 12.9 | 1.7 |
| 1 3 3 | 1.5295 | 60.48 | 8 | 131.0 | 4.4 | 31.9 | 10.4 |
| 2 3 2 | 1.5145 | 61.14 | 8 | 108.0 | 2.9 | 49.2 | 24.5 |
| 4 2 0 | 1.4988 | 61.85 | 4 | 85.9 | 0.9 | 29.5 | 4.3 |
| 3 1 5 | 1.4965 | 61.96 | 8 | 51.5 | 0.6 | 20.7 | 4.3 |
| 4 2 1 | 1.4829 | 62.59 | 8 | 152.5 | 5.5 | 35.8 | 12.5 |
| 4 0 4 | 1.4805 | 62.70 | 4 | 114.0 | 1.5 | 44.4 | 9.6 |
| 2 1 6 | 1.4774 | 62.85 | 8 | 163.8 | 6.3 | 26.2 | 6.6 |
| 2 2 5 | 1.4753 | 62.95 | 8 | 106.4 | 2.7 | 30.0 | 8.7 |
| 3 2 4 | 1.4631 | 63.54 | 8 | 64.4 | 1.0 | 12.1 | 1.4 |
| 4 2 2 | 1.4379 | 64.79 | 8 | 155.0 | 5.3 | 24.2 | 5.4 |
| 2 3 3 | 1.4372 | 64.82 | 8 | 32.0 | 0.2 | 40.1 | 14.9 |
| 0 2 6 | 1.4287 | 65.25 | 4 | 280.5 | 8.5 | 37.4 | 6.4 |
| 4 1 4 | 1.4257 | 65.41 | 8 | 118.6 | 3.0 | 38.0 | 13.2 |
| 1 3 4 | 1.4214 | 65.63 | 8 | 24.1 | 0.1 | 13.3 | 1.6 |
| 3 3 1 | 1.4122 | 66.11 | 8 | 112.4 | 2.7 | 20.3 | 3.7 |
| 5 1 0 | 1.4034 | 66.58 | 4 | 9.7 | 0.0 | 21.0 | 2.0 |
| 0 1 7 | 1.4032 | 66.59 | 4 | 229.3 | 5.5 | 71.7 | 23.0 |
| 1 2 6 | 1.4019 | 66.66 | 8 | 81.8 | 1.4 | 11.8 | 1.2 |
| 5 1 1 | 1.3902 | 67.29 | 8 | 26.4 | 0.1 | 12.0 | 1.3 |
| 1 1 7 | 1.3779 | 67.98 | 8 | 23.4 | 0.1 | 26.8 | 6.3 |
| 3 3 2 | 1.3732 | 68.25 | 8 | 52.2 | 0.5 | 23.9 | 4.9 |
| 4 2 3 | 1.3712 | 68.36 | 8 | 94.4 | 1.7 | 25.3 | 5.5 |
| 4 0 5 | 1.3571 | 69.16 | 4 | 255.0 | 6.2 | 78.1 | 25.9 |
| 5 1 2 | 1.3530 | 69.41 | 8 | 5.9 | 0.0 | 30.1 | 7.7 |
| 2 0 7 | 1.3513 | 69.50 | 4 | 71.8 | 0.5 | 39.7 | 6.6 |
| 2 3 4 | 1.3465 | 69.79 | 8 | 58.6 | 0.6 | 40.9 | 14.0 |
| 3 1 6 | 1.3453 | 69.86 | 8 | 30.7 | 0.2 | 30.7 | 7.9 |
| 3 2 5 | 1.3437 | 69.96 | 8 | 7.7 | 0.0 | 54.6 | 24.9 |

## Limits

Texture, absorption, anomalous scattering and diffuse scattering are left out. Each ordering is periodic, so lines that come only from its order would be weaker, broader or absent in a disordered sample. The neutron pattern is the nuclei's alone, with no magnetic lines. Neutrons are strongly absorbed by natural Gd, and that absorption is left out. No separate long-range electric term is added to the phonons, so the splitting of longitudinal from transverse optical modes is missing at Γ and rough near it. Fluorescence from Mn would raise the background at this wavelength (copper Kα₁).


DFT did not finish relaxing S2, so its peaks' angles, and their shifts in the learned potential's cell, are for a cell that isn't
  at DFT's minimum.